# Adsorption of small molecules: RbMg2Tl4HgI10, polymorph F1

The nominal charges in RbMg2Tl4HgI10 are Rb +1, Mg +2, Tl +1, Hg +1 and I -1.

## Set-up

The slabs are cut from F1-1, the ordering of polymorph F1 that stands for the most weight at 300 K, 72%. Its indices are those of the surface energies.

The adsorption energy is E = E_both − E_slab − E_molecule, which is negative where the molecule binds. It bears on how the crystal takes to air, and on its use as a sensor or a catalyst.

The face is (010), on its best cut. It is the upper side of the (010) slab, whose other side differs and isn't searched. It is in a slab of 36 atoms whose surface cell is 10.52 by 10.53 Å at 76.3°, with one molecule in it. The sites are searched in PET-MAD, an open machine-learned potential trained on r²SCAN, with the D3 dispersion correction added. In each try the molecule is turned at random, lowered at a random place until it touches, and relaxed together with 15 of the slab's atoms. Those over 4 Å under the top are held. Water is also started split, as OH and H. A molecule counts as split if its own bonds have changed. After each try the molecule is taken away and the face relaxed again. If that lies over 0.05 eV under the clean face, the molecule has also set off a change of the face, and E_slab is the changed face's energy. A try doesn't count if it gains over 6 eV, if it only swaps an H with the slab, or if the molecule or a piece of it ends over 4.5 Å from the slab.

## The search

PET-MAD returned −100.7293 eV for the clean slab, and the following for the molecules alone.

| Molecule | Energy (eV) | Bonds (Å) |
| --- | --- | --- |
| H₂O | −15.3019 | O–H 0.96, O–H 0.96 |
| CO₂ | −24.7570 | C–O 1.16, C–O 1.16 |
| CO | −16.0395 | O–C 1.13 |
| NH₃ | −20.7768 | N–H 1.01, N–H 1.01, N–H 1.01 |

### H₂O

The contacts are the shortest distance from each of the molecule's elements to the slab, and name the molecule's atom first. The height is its mean above the face's outermost atom.

| Started | Ended | Energy (eV) | E_slab (eV) | Adsorption energy (eV) | Its bonds (Å) | Closest contacts (Å) | Height (Å) | Face's largest move (Å) | Counts |
| --- | --- | --- | --- | --- | --- | --- | --- | --- | --- |
| whole | whole | −116.6022 | −100.7293 | −0.571 | O–H 0.96, O–H 0.97 | H–I 2.75, O–Tl 2.77 | 0.10 | 0.14 | yes |
| whole | whole | −116.6011 | −100.7293 | −0.570 | O–H 0.96, O–H 0.97 | H–I 2.76, O–Tl 2.77 | 0.21 | 0.17 | yes |
| whole | whole | −116.6010 | −100.7293 | −0.570 | O–H 0.96, O–H 0.97 | H–I 2.76, O–Tl 2.79 | 0.16 | 0.15 | yes |
| whole | whole | −116.5984 | −100.7293 | −0.567 | O–H 0.96, O–H 0.97 | H–I 2.73, O–Tl 2.76 | 0.10 | 0.20 | yes |
| split | whole | −116.5973 | −100.7293 | −0.566 | O–H 0.96, O–H 0.97 | H–I 2.72, O–Tl 2.76 | 0.07 | 0.22 | yes |
| whole | whole | −116.5824 | −100.7293 | −0.551 | O–H 0.96, O–H 0.97 | H–I 2.74, O–Tl 2.80 | 0.14 | 0.13 | yes |
| whole | whole | −116.4285 | −100.7293 | −0.397 | O–H 0.96, O–H 0.96 | O–Tl 2.75, H–I 2.90 | 1.48 | 0.19 | yes |
| split | whole | −116.4262 | −100.7293 | −0.395 | O–H 0.96, O–H 0.96 | O–Tl 2.73, H–I 3.01 | 1.60 | 0.20 | yes |
| split | whole | −116.3401 | −100.7293 | −0.309 | O–H 0.96, O–H 0.96 | O–Hg 2.82, H–I 3.03 | 1.94 | 0.21 | yes |
| whole | whole | −116.3362 | −100.7293 | −0.305 | O–H 0.96, O–H 0.96 | O–Hg 2.82, H–Hg 3.06 | 1.99 | 0.25 | yes |
| split | whole | −116.2619 | −100.7293 | −0.231 | O–H 0.96, O–H 0.96 | O–Hg 2.95, H–I 2.98 | 2.77 | 0.18 | yes |
| split | whole | −116.2560 | −100.7293 | −0.225 | O–H 0.96, O–H 0.96 | O–Hg 2.88, H–Hg 3.05 | 2.53 | 0.21 | yes |
| whole | whole | −116.2364 | −100.7293 | −0.205 | O–H 0.96, O–H 0.96 | O–Hg 2.91, H–Hg 3.10 | 2.66 | 0.25 | yes |
| whole | whole | −116.2168 | −100.7293 | −0.186 | O–H 0.96, O–H 0.96 | H–I 3.00, O–I 3.83 | 1.57 | 0.08 | yes |
| split | whole | −116.2132 | −100.7293 | −0.182 | O–H 0.96, O–H 0.96 | H–I 3.06, O–I 3.90 | 1.65 | 0.09 | yes |
| whole | whole | −116.2089 | −100.7293 | −0.178 | O–H 0.96, O–H 0.96 | H–I 3.04, O–I 3.78 | 1.60 | 0.08 | yes |
| split | whole | −116.1659 | −100.7293 | −0.135 | O–H 0.96, O–H 0.96 | H–I 3.02, O–I 3.61 | 1.97 | 0.11 | yes |
| whole | whole | −116.1648 | −100.7293 | −0.134 | O–H 0.96, O–H 0.96 | H–I 2.87, O–I 3.71 | 1.84 | 0.07 | yes |
| whole | whole | −116.1611 | −100.7293 | −0.130 | O–H 0.96, O–H 0.96 | O–Hg 3.00, H–Hg 3.39 | 2.72 | 0.23 | yes |
| whole | whole | −116.1059 | −100.7293 | −0.075 | O–H 0.96, O–H 0.96 | H–I 2.91, O–I 3.84 | 3.31 | 0.19 | yes |
| whole | whole | −116.1015 | −100.7293 | −0.070 | O–H 0.96, O–H 0.96 | H–I 2.86, O–I 3.79 | 3.31 | 0.09 | yes |
| split | whole | −115.6191 | −100.7293 | 0.412 | O–H 0.96, O–H 0.98 | H–I 2.45, O–Hg 2.50 | 1.50 | 1.00 | yes |
| split | split | −115.1122 | −100.7293 | 0.919 | O–H 0.96 | H–Hg 1.76, O–Mg 1.92 | −0.85 | 1.26 | yes |
| split | split | −115.1098 | −100.7293 | 0.921 | O–H 0.96 | H–Hg 1.71, O–Mg 1.90 | −1.10 | 1.60 | yes |
| split | split | −114.7665 | −100.7293 | 1.265 | O–H 0.96 | H–I 1.61, O–Mg 1.94 | −0.44 | 1.04 | yes |
| split | split | −114.4749 | −100.7293 | 1.556 | O–H 0.97 | H–Hg 1.77, O–Hg 2.13 | −0.54 | 0.93 | yes |
| split | split | −113.9587 | −100.7293 | 2.073 | O–H 0.96 | H–I 1.65, O–Tl 2.25 | −0.18 | 1.90 | yes |
| split | split | −112.5302 | −100.7293 | 3.501 | O–H 0.97 | H–I 1.66, O–I 2.20 | −0.50 | 0.35 | yes, though still falling |

### CO₂

| Started | Ended | Energy (eV) | E_slab (eV) | Adsorption energy (eV) | Its bonds (Å) | Closest contacts (Å) | Height (Å) | Face's largest move (Å) | Counts |
| --- | --- | --- | --- | --- | --- | --- | --- | --- | --- |
| whole | whole | −125.8813 | −100.7293 | −0.395 | C–O 1.16, C–O 1.16 | O–Tl 3.13, C–I 3.63 | 0.26 | 0.15 | yes |
| whole | whole | −125.8161 | −100.7293 | −0.330 | C–O 1.16, C–O 1.16 | O–Tl 3.13, C–Hg 3.56 | 1.13 | 0.13 | yes |
| whole | whole | −125.8157 | −100.7293 | −0.329 | C–O 1.16, C–O 1.16 | O–Tl 3.02, C–Hg 3.62 | 1.05 | 0.15 | yes |
| whole | whole | −125.7742 | −100.7293 | −0.288 | C–O 1.16, C–O 1.16 | O–Hg 3.68, C–I 3.85 | 2.36 | 0.08 | yes |
| whole | whole | −125.7623 | −100.7293 | −0.276 | C–O 1.16, C–O 1.16 | O–Tl 3.26, C–Hg 3.54 | 1.92 | 0.12 | yes |
| whole | whole | −125.7484 | −100.7293 | −0.262 | C–O 1.16, C–O 1.16 | C–I 3.75, O–I 3.86 | 2.14 | 0.10 | yes |
| whole | whole | −125.7453 | −100.7293 | −0.259 | C–O 1.16, C–O 1.16 | C–I 3.82, O–I 3.88 | 2.30 | 0.17 | yes |
| whole | whole | −125.7436 | −100.7293 | −0.257 | C–O 1.16, C–O 1.16 | O–Hg 3.54, C–I 3.72 | 3.46 | 0.16 | yes |
| whole | whole | −125.7285 | −100.7293 | −0.242 | C–O 1.16, C–O 1.16 | C–I 3.78, O–I 3.96 | 3.48 | 0.14 | yes |
| whole | whole | −125.7274 | −100.7293 | −0.241 | C–O 1.16, C–O 1.16 | C–I 3.67, O–I 3.74 | 2.72 | 0.22 | yes |
| whole | whole | −125.7264 | −100.7293 | −0.240 | C–O 1.16, C–O 1.16 | O–I 3.69, C–I 3.72 | 2.37 | 0.16 | yes |
| whole | whole | −125.6945 | −100.7293 | −0.208 | C–O 1.16, C–O 1.16 | O–Hg 3.44, C–Hg 3.74 | 3.17 | 0.19 | yes |
| whole | whole | −125.6906 | −100.7293 | −0.204 | C–O 1.16, C–O 1.16 | O–Hg 3.62, C–Hg 3.64 | 3.20 | 0.12 | yes |
| whole | whole | −125.6836 | −100.7293 | −0.197 | C–O 1.16, C–O 1.16 | C–I 3.81, O–I 3.97 | 3.55 | 0.19 | yes |

### CO

| Started | Ended | Energy (eV) | E_slab (eV) | Adsorption energy (eV) | Its bonds (Å) | Closest contacts (Å) | Height (Å) | Face's largest move (Å) | Counts |
| --- | --- | --- | --- | --- | --- | --- | --- | --- | --- |
| whole | whole | −116.9377 | −100.7293 | −0.169 | O–C 1.13 | C–Hg 3.34, O–Tl 3.46 | 1.13 | 0.10 | yes |
| whole | whole | −116.9103 | −100.7293 | −0.141 | O–C 1.13 | O–Tl 3.51, C–I 3.83 | 1.18 | 0.08 | yes |
| whole | whole | −116.8978 | −100.7293 | −0.129 | O–C 1.13 | C–Tl 3.23, O–I 4.30 | 2.31 | 0.11 | yes |
| whole | whole | −116.8922 | −100.7293 | −0.123 | O–C 1.13 | C–Hg 3.47, O–Hg 3.95 | 2.13 | 0.17 | yes |
| whole | whole | −116.8872 | −100.7293 | −0.118 | O–C 1.13 | O–I 3.66, C–I 3.93 | 0.54 | 0.16 | yes |
| whole | whole | −116.8739 | −100.7293 | −0.105 | O–C 1.13 | C–Hg 3.58, O–Hg 3.95 | 3.15 | 0.16 | yes |
| whole | whole | −116.8622 | −100.7293 | −0.093 | O–C 1.13 | O–I 4.08, C–I 4.12 | 2.40 | 0.16 | yes |
| whole | whole | −116.8567 | −100.7293 | −0.088 | O–C 1.13 | C–I 3.94, O–I 4.16 | 3.74 | 0.15 | yes |
| whole | whole | −116.8565 | −100.7293 | −0.088 | O–C 1.13 | C–Hg 3.53, O–Hg 4.11 | 3.31 | 0.19 | yes |
| whole | whole | −116.8486 | −100.7293 | −0.080 | O–C 1.13 | C–I 4.00, O–I 4.05 | 2.49 | 0.13 | yes |
| whole | whole | −116.8418 | −100.7293 | −0.073 | O–C 1.13 | C–I 4.04, O–I 4.20 | 3.64 | 0.16 | yes |
| whole | whole | −116.8282 | −100.7293 | −0.059 | O–C 1.13 | C–I 3.82, O–I 3.99 | 2.36 | 0.21 | yes |
| whole | whole | −116.8199 | −100.7293 | −0.051 | O–C 1.13 | C–I 3.78, O–I 4.11 | 2.90 | 0.23 | yes |
| whole | whole | −116.8086 | −100.7293 | −0.040 | O–C 1.13 | C–I 3.74, O–I 4.06 | 3.51 | 0.17 | yes |

### NH₃

| Started | Ended | Energy (eV) | E_slab (eV) | Adsorption energy (eV) | Its bonds (Å) | Closest contacts (Å) | Height (Å) | Face's largest move (Å) | Counts |
| --- | --- | --- | --- | --- | --- | --- | --- | --- | --- |
| whole | whole | −122.1588 | −100.7293 | −0.653 | N–H 1.01, N–H 1.01, N–H 1.01 | N–Tl 2.71, H–I 2.96 | 0.51 | 0.28 | yes |
| whole | whole | −122.1575 | −100.7293 | −0.651 | N–H 1.01, N–H 1.01, N–H 1.01 | N–Tl 2.70, H–I 3.03 | 0.54 | 0.21 | yes |
| whole | whole | −122.1559 | −100.7293 | −0.650 | N–H 1.01, N–H 1.01, N–H 1.01 | N–Tl 2.69, H–I 2.99 | 0.21 | 0.22 | yes |
| whole | whole | −121.9799 | −100.7293 | −0.474 | N–H 1.01, N–H 1.01, N–H 1.01 | N–Hg 2.88, H–Hg 3.13 | 0.37 | 0.48 | yes |
| whole | whole | −121.9788 | −100.7293 | −0.473 | N–H 1.01, N–H 1.01, N–H 1.02 | N–Hg 2.80, H–Hg 3.12 | 0.33 | 0.49 | yes, though still falling |
| whole | whole | −121.9753 | −100.7293 | −0.469 | N–H 1.01, N–H 1.01, N–H 1.01 | N–Hg 2.88, H–Hg 3.12 | 0.35 | 0.61 | yes |
| whole | whole | −121.9031 | −100.7293 | −0.397 | N–H 1.01, N–H 1.01, N–H 1.01 | N–Hg 2.67, H–Hg 3.03 | 2.19 | 0.34 | yes |
| whole | whole | −121.9009 | −100.7293 | −0.395 | N–H 1.01, N–H 1.01, N–H 1.01 | N–Hg 2.67, H–Hg 3.09 | 2.41 | 0.34 | yes |
| whole | whole | −121.7844 | −100.7293 | −0.278 | N–H 1.01, N–H 1.01, N–H 1.01 | N–Hg 2.78, H–Hg 3.20 | 2.72 | 0.24 | yes |
| whole | whole | −121.7733 | −100.7293 | −0.267 | N–H 1.01, N–H 1.01, N–H 1.01 | N–Hg 2.79, H–Hg 3.24 | 2.71 | 0.24 | yes |
| whole | whole | −121.6840 | −100.7293 | −0.178 | N–H 1.01, N–H 1.01, N–H 1.01 | H–I 3.26, N–I 3.69 | 1.89 | 0.20 | yes |
| whole | whole | −121.6183 | −100.7293 | −0.112 | N–H 1.01, N–H 1.01, N–H 1.01 | H–I 3.63, N–I 3.93 | 2.90 | 0.17 | yes |
| whole | whole | −121.5659 | −100.7293 | −0.060 | N–H 1.01, N–H 1.01, N–H 1.01 | H–I 3.31, N–I 4.08 | 3.59 | 0.24 | yes |
| whole | whole | −121.5560 | −100.7293 | −0.050 | N–H 1.01, N–H 1.01, N–H 1.01 | H–I 3.21, N–I 4.03 | 3.54 | 0.29 | yes |

For the most strongly bound try, NH₃, E = −122.1588 − (−100.7293) − (−20.7768) = −0.653 eV. The whole search took 100 s on a machine with 60 CPU cores.

## The check in DFT

These lowest tries are run as they are in r²SCAN+rVV10, with a dipole correction, a 600 eV cutoff and a 2×2×1 mesh. Forces remain, since DFT relaxes nothing here and the held atoms never moved. For the clean slab VASP printed:

```
       N       E                     dE             d eps       ncg     rms          rms(c)
DAV:   1    -0.108455939797E+04   -0.10846E+04   -0.69633E+00  2040   0.119E+01    0.233E+01
DAV:   2    -0.108455827532E+04    0.11226E-02   -0.73729E-01  2745   0.378E+00    0.526E+00
DAV:   3    -0.108455473786E+04    0.35375E-02   -0.11496E-01  2790   0.100E+00    0.752E+00
DAV:   4    -0.108455647968E+04   -0.17418E-02   -0.25640E-02  2670   0.424E-01    0.363E+00
DAV:   5    -0.108455441912E+04    0.20606E-02   -0.11034E-02  2295   0.466E-01    0.486E+00
DAV:   6    -0.108455424410E+04    0.17502E-03   -0.48684E-03  2640   0.170E-01    0.213E+00
DAV:   7    -0.108455437342E+04   -0.12932E-03   -0.36011E-04  2160   0.605E-02    0.285E+00
DAV:   8    -0.108455427641E+04    0.97004E-04   -0.16769E-03  1755   0.646E-02    0.588E-01
DAV:   9    -0.108455431000E+04   -0.33587E-04   -0.22380E-04  2115   0.388E-02
   1 F= -.10845543E+04 E0= -.10845543E+04  d E =-.608986E-74

  FREE ENERGIE OF THE ION-ELECTRON SYSTEM (eV)
  ---------------------------------------------------
  free  energy   TOTEN  =     -1084.55431000 eV

  energy  without entropy=    -1084.55431000  energy(sigma->0) =    -1084.55431000

 dipolmoment           0.000000      0.000000      0.172616 electrons x Angstroem
```

With NH₃:

```
       N       E                     dE             d eps       ncg     rms          rms(c)
DAV:   1    -0.110541735000E+04   -0.11054E+04   -0.35752E-04  2115   0.570E-02    0.274E-01
DAV:   2    -0.110541735028E+04   -0.28184E-06   -0.19132E-05  1200   0.299E-02    0.259E-01
DAV:   3    -0.110541735013E+04    0.15677E-06   -0.33058E-05  1230   0.321E-02    0.277E-02
DAV:   4    -0.110541734998E+04    0.14953E-06   -0.11173E-05  1095   0.266E-02    0.124E-02
DAV:   5    -0.110541735015E+04   -0.17623E-06   -0.62824E-06  1020   0.144E-02
   1 F= -.11054174E+04 E0= -.11054174E+04  d E =-.575094E-15

  FREE ENERGIE OF THE ION-ELECTRON SYSTEM (eV)
  ---------------------------------------------------
  free  energy   TOTEN  =     -1105.41735015 eV

  energy  without entropy=    -1105.41735015  energy(sigma->0) =    -1105.41735015

 dipolmoment           0.000000      0.000000     -0.036398 electrons x Angstroem

 POSITION                                       TOTAL-FORCE (eV/Angst)
 -----------------------------------------------------------------------------------
      5.93069      4.91388     21.09300         0.092394      0.030464     -0.013512
      4.52077      4.97595     21.91725        -0.048787      0.058903      0.026600
      5.49960      3.67687     22.08601         0.061852     -0.029304      0.043145
      5.14856      4.35523     21.42071        -0.091604     -0.059539     -0.115687
      0.18221      0.39410     10.87228         0.019626     -0.001703      0.015127
      6.79747      5.38392     10.87592        -0.017549      0.005968      0.017364
      6.75891      5.47713     17.66737        -0.004002     -0.010329     -0.007346
      0.28653      0.26388     17.66461        -0.006654      0.035642     -0.017922
      4.73608      8.00274     14.29536        -0.000269      0.001936      0.015320
      8.74780      2.89033     14.31726         0.006498     -0.009410     -0.076757
      1.73747      1.24926      8.84379         0.029674     -0.051711      0.038995
      5.23581      4.53146      8.85126         0.004626      0.059443      0.043211
      2.65121      7.84376     10.95767         0.044799      0.029418     -0.028825
      6.82036      8.16454     10.96483        -0.038696     -0.009872     -0.010849
      9.43912      4.85885     11.03518        -0.032062     -0.009530      0.032214
      8.05433      0.91393     11.04935         0.032069     -0.033130      0.031446
      1.53293      1.35142     13.10563        -0.066275      0.029423     -0.059837
      5.44451      4.42270     13.10643         0.026941      0.060497     -0.067045
      1.53840      5.47288     14.32713        -0.046175      0.025249     -0.021729
      5.43730      0.30225     14.32799         0.097670     -0.037448     -0.016147
     11.91437      9.50111     15.52503        -0.072451     -0.032116     -0.031716
      8.07469      6.50617     15.52519         0.035105      0.039248     -0.040987
     10.82445      3.01333     17.49907         0.029463      0.000259      0.037196
      6.73014      2.73269     17.54469        -0.059282     -0.065740      0.040877
      4.09879      6.00160     17.62420        -0.032234     -0.060411      0.045562
      5.42777      9.94890     17.53587        -0.006884     -0.015635     -0.011136
     11.98784      9.42644     19.75402        -0.056356      0.009763      0.077250
      8.08502      6.46774     19.77991         0.056995     -0.012635      0.044132
      1.42349      5.28858     21.11782        -0.013282     -0.058353     -0.043942
      5.63541      0.45180     21.12146         0.009592      0.036746     -0.023410
      9.80199      3.66662     20.70852        -0.059641     -0.030228     -0.045385
      7.90440      1.87192     20.68050         0.058962      0.070957     -0.016772
      4.74247      7.99681      8.37066        -0.002861      0.009335      0.073620
      4.65379      1.46235     11.32647         0.026672     -0.047590      0.004503
      2.32730      4.31435     11.32429        -0.025282      0.042253     -0.004512
      9.99419      8.00394     12.73653         0.004991      0.012423      0.031803
      3.48830      2.88763     15.62891        -0.004339     -0.026610      0.110952
      8.80549      9.45717     17.55479         0.008994     -0.000968     -0.022353
     11.19258      6.51498     17.51883         0.000854      0.009012     -0.013934
      3.67094      3.01412     19.58410         0.036905      0.035325     -0.039513
 -----------------------------------------------------------------------------------
    total drift:                               -0.063925     -0.046966      0.077509
```

For NH₃ alone:

```
  FREE ENERGIE OF THE ION-ELECTRON SYSTEM (eV)
  ---------------------------------------------------
  free  energy   TOTEN  =       -20.19720939 eV

  energy  without entropy=      -20.19720939  energy(sigma->0) =      -20.19720939
```

So E = −1105.4174 − (−1084.5543) − (−20.1972) = −0.666 eV, against PET-MAD's −0.653. The largest force on the molecule's atoms is 0.16 eV/Å.

With H₂O:

```
       N       E                     dE             d eps       ncg     rms          rms(c)
DAV:   1    -0.110016955643E+04   -0.11002E+04   -0.71505E+00  1860   0.125E+01    0.141E+01
DAV:   2    -0.110019255365E+04   -0.22997E-01   -0.78863E-01  2775   0.395E+00    0.848E+00
DAV:   3    -0.110018626034E+04    0.62933E-02   -0.14162E-01  2640   0.169E+00    0.670E+00
DAV:   4    -0.110018764538E+04   -0.13850E-02   -0.50942E-02  2460   0.107E+00    0.152E+00
DAV:   5    -0.110018796631E+04   -0.32093E-03   -0.73444E-03  2715   0.210E-01    0.259E+00
DAV:   6    -0.110018666548E+04    0.13008E-02   -0.54484E-03  2475   0.331E-01    0.181E-01
DAV:   7    -0.110018680344E+04   -0.13796E-03   -0.13389E-03  2100   0.965E-02    0.102E-01
DAV:   8    -0.110018690677E+04   -0.10333E-03   -0.21894E-04  2025   0.530E-02    0.609E-01
DAV:   9    -0.110018699810E+04   -0.91324E-04   -0.59673E-05  1365   0.349E-02    0.204E-01
DAV:  10    -0.110018705409E+04   -0.55991E-04   -0.48703E-05  1440   0.303E-02    0.937E-02
DAV:  11    -0.110018707885E+04   -0.24767E-04   -0.13813E-05  1320   0.211E-02
   1 F= -.11001871E+04 E0= -.11001871E+04  d E =-.100996E-18

  FREE ENERGIE OF THE ION-ELECTRON SYSTEM (eV)
  ---------------------------------------------------
  free  energy   TOTEN  =     -1100.18707885 eV

  energy  without entropy=    -1100.18707885  energy(sigma->0) =    -1100.18707885

 dipolmoment           0.000000      0.000000      0.062112 electrons x Angstroem

 POSITION                                       TOTAL-FORCE (eV/Angst)
 -----------------------------------------------------------------------------------
      1.10823      0.68420     20.86748        -0.033377     -0.043342     -0.017508
      2.34011      0.87833     21.76132         0.014535     -0.034713      0.017348
      1.73724      1.35263     21.17907         0.015515      0.087692     -0.016835
      0.18221      0.39410     10.87228         0.024162     -0.010880      0.009385
      6.79747      5.38392     10.87592        -0.011539     -0.002221      0.019686
      6.74891      5.50880     17.69576         0.000278     -0.015506     -0.011728
      0.23625      0.29701     17.65583         0.005499      0.018493     -0.026029
      4.73608      8.00274     14.29536         0.005191     -0.011889      0.017155
      8.74780      2.89033     14.31726         0.002109      0.010242     -0.063897
      1.73747      1.24926      8.84379         0.033640     -0.056430      0.039081
      5.23581      4.53146      8.85126         0.010420      0.054493      0.039606
      2.65121      7.84376     10.95767         0.048991      0.031060     -0.030142
      6.82036      8.16454     10.96483        -0.034744     -0.009737     -0.010556
      9.43912      4.85885     11.03518        -0.033869     -0.009396      0.029419
      8.05433      0.91393     11.04935         0.032144     -0.032657      0.032539
      1.53293      1.35142     13.10563        -0.062325      0.019914     -0.053851
      5.44451      4.42270     13.10643         0.026688      0.046440     -0.065663
      1.53840      5.47288     14.32713        -0.058728      0.007493     -0.026520
      5.43730      0.30225     14.32799         0.070862     -0.031645      0.007342
     11.91437      9.50111     15.52503        -0.073659     -0.026917     -0.015856
      8.07469      6.50617     15.52519         0.041843      0.041524     -0.033935
     10.80959      3.04578     17.53790         0.054631      0.044031      0.058149
      6.71178      2.76243     17.56683        -0.017182     -0.066002      0.006451
      4.09354      6.02849     17.54198        -0.105070     -0.059545      0.030289
      5.39728      9.99149     17.61577         0.036434      0.050945      0.027022
     11.97670      9.55964     19.81894        -0.028530     -0.009780      0.051844
      8.09909      6.59218     19.74340         0.025419     -0.014852      0.077329
      1.45199      5.36740     21.06587        -0.038155     -0.063536     -0.028171
      5.56220      0.58492     21.17322         0.008601      0.073986     -0.063188
      9.77351      3.79990     20.81374        -0.045869     -0.049222     -0.054006
      7.77178      2.11905     20.80623         0.086307      0.047573     -0.040600
      4.74247      7.99681      8.37066        -0.000929      0.005185      0.071567
      4.65379      1.46235     11.32647         0.023097     -0.039050     -0.014948
      2.32730      4.31435     11.32429        -0.028237      0.052072      0.019244
      9.99419      8.00394     12.73653         0.009502     -0.027101      0.036169
      3.48830      2.88763     15.62891         0.013858      0.039047      0.069409
      8.79116      9.46859     17.48401         0.019393     -0.003827     -0.005625
     11.19868      6.52843     17.64527        -0.007064      0.018594     -0.033629
      3.37427      2.83602     19.50823        -0.029842     -0.030533     -0.046349
 -----------------------------------------------------------------------------------
    total drift:                               -0.185116      0.090560      0.072156
```

For H₂O alone:

```
  FREE ENERGIE OF THE ION-ELECTRON SYSTEM (eV)
  ---------------------------------------------------
  free  energy   TOTEN  =       -15.06444121 eV

  energy  without entropy=      -15.06444121  energy(sigma->0) =      -15.06444121
```

So E = −1100.1871 − (−1084.5543) − (−15.0644) = −0.568 eV, against PET-MAD's −0.571. The largest force on the molecule's atoms is 0.09 eV/Å.

With CO₂:

```
       N       E                     dE             d eps       ncg     rms          rms(c)
DAV:   1    -0.111011651196E+04   -0.11101E+04   -0.83295E+00  2115   0.141E+01    0.205E+01
DAV:   2    -0.111008378017E+04    0.32732E-01   -0.78662E-01  2730   0.455E+00    0.630E+00
DAV:   3    -0.111007687714E+04    0.69030E-02   -0.12453E-01  2790   0.143E+00    0.563E+00
DAV:   4    -0.111007937046E+04   -0.24933E-02   -0.33865E-02  2730   0.708E-01    0.187E+00
DAV:   5    -0.111007610524E+04    0.32652E-02   -0.11898E-02  2655   0.470E-01    0.476E+00
DAV:   6    -0.111007558065E+04    0.52459E-03   -0.62534E-03  2955   0.246E-01    0.110E+00
DAV:   7    -0.111007582364E+04   -0.24298E-03   -0.13531E-03  2340   0.771E-02    0.903E-01
DAV:   8    -0.111007629550E+04   -0.47186E-03   -0.51244E-04  2205   0.638E-02    0.128E+00
DAV:   9    -0.111007649759E+04   -0.20209E-03   -0.11026E-04  1815   0.473E-02    0.693E-01
DAV:  10    -0.111007675246E+04   -0.25487E-03   -0.16009E-04  1440   0.356E-02    0.185E-01
DAV:  11    -0.111007695860E+04   -0.20614E-03   -0.50601E-05  1515   0.316E-02    0.123E-01
DAV:  12    -0.111007712687E+04   -0.16827E-03   -0.46418E-05  1440   0.264E-02    0.137E-01
DAV:  13    -0.111007719838E+04   -0.71513E-04   -0.10138E-05  1380   0.196E-02    0.115E-01
DAV:  14    -0.111007730374E+04   -0.10536E-03   -0.16229E-05  1185   0.184E-02    0.464E-02
DAV:  15    -0.111007735241E+04   -0.48675E-04   -0.91821E-06  1380   0.192E-02    0.228E-03
DAV:  16    -0.111007739337E+04   -0.40953E-04   -0.10730E-05  1170   0.151E-02    0.405E-02
DAV:  17    -0.111007742507E+04   -0.31708E-04   -0.87482E-06  1335   0.171E-02
   1 F= -.11100774E+04 E0= -.11100774E+04  d E =-.199880E-51

  FREE ENERGIE OF THE ION-ELECTRON SYSTEM (eV)
  ---------------------------------------------------
  free  energy   TOTEN  =     -1110.07742507 eV

  energy  without entropy=    -1110.07742507  energy(sigma->0) =    -1110.07742507

 dipolmoment           0.000000      0.000000      0.088850 electrons x Angstroem

 POSITION                                       TOTAL-FORCE (eV/Angst)
 -----------------------------------------------------------------------------------
      4.59887      9.78824     21.36313        -0.049622      0.046924     -0.058680
      1.92025      0.70186     21.24876        -0.026232      0.270130     -0.020880
      4.77545      8.65387     21.48694         0.070188     -0.278519      0.030635
      0.18221      0.39410     10.87228         0.021746     -0.010802      0.007371
      6.79747      5.38392     10.87592        -0.010927      0.000267      0.012690
      6.76945      5.47349     17.70280         0.024255     -0.002829     -0.041743
      0.24154      0.22615     17.67877         0.023849      0.025288     -0.009767
      4.73608      8.00274     14.29536         0.000262     -0.021781      0.019429
      8.74780      2.89033     14.31726         0.012193      0.001506     -0.067161
      1.73747      1.24926      8.84379         0.030978     -0.057739      0.038574
      5.23581      4.53146      8.85126         0.009862      0.055784      0.041070
      2.65121      7.84376     10.95767         0.047413      0.030159     -0.029499
      6.82036      8.16454     10.96483        -0.037863     -0.011366     -0.010215
      9.43912      4.85885     11.03518        -0.036907     -0.010841      0.030121
      8.05433      0.91393     11.04935         0.030918     -0.033002      0.033002
      1.53293      1.35142     13.10563        -0.061315      0.019709     -0.051433
      5.44451      4.42270     13.10643         0.021363      0.044490     -0.055043
      1.53840      5.47288     14.32713        -0.033039     -0.020439     -0.002402
      5.43730      0.30225     14.32799         0.059312     -0.040543      0.021140
     11.91437      9.50111     15.52503        -0.082160     -0.062208     -0.078932
      8.07469      6.50617     15.52519        -0.000013     -0.004434      0.027965
     10.85560      2.96674     17.53368         0.054380      0.051222      0.064026
      6.72120      2.71712     17.56658        -0.049541     -0.038090      0.039284
      4.09977      5.94283     17.59896        -0.049922     -0.022933      0.035097
      5.40298      9.90364     17.65387         0.035748      0.057004      0.015079
     11.89376      9.40395     19.73677        -0.031718     -0.000669      0.070994
      8.13306      6.50132     19.77104         0.050667     -0.005120      0.057910
      1.51756      5.21893     21.05060        -0.046607     -0.046759      0.024155
      5.63271      0.45843     21.10407         0.005552      0.027664     -0.014028
      9.80467      3.70199     20.77334        -0.027774     -0.018436     -0.054890
      7.84102      1.98833     20.77196         0.064194      0.038403     -0.054101
      4.74247      7.99681      8.37066        -0.002936      0.005599      0.071065
      4.65379      1.46235     11.32647         0.022281     -0.043705     -0.009706
      2.32730      4.31435     11.32429        -0.031969      0.052416      0.021109
      9.99419      8.00394     12.73653         0.010141     -0.020039      0.039039
      3.48830      2.88763     15.62891        -0.004004      0.031301      0.020609
      8.84836      9.43039     17.50934        -0.006557     -0.009333     -0.023192
     11.20009      6.48996     17.71128        -0.010378     -0.000095     -0.062474
      3.50610      2.73974     19.47683         0.004184      0.001814     -0.076216
 -----------------------------------------------------------------------------------
    total drift:                               -0.111952      0.088034      0.090004
```

For CO₂ alone:

```
  FREE ENERGIE OF THE ION-ELECTRON SYSTEM (eV)
  ---------------------------------------------------
  free  energy   TOTEN  =       -25.19075556 eV

  energy  without entropy=      -25.19075556  energy(sigma->0) =      -25.19075556
```

So E = −1110.0774 − (−1084.5543) − (−25.1908) = −0.332 eV, against PET-MAD's −0.395. The largest force on the molecule's atoms is 0.29 eV/Å.

## Result

| Molecule | PET-MAD (eV) | DFT at that geometry, where checked (eV) | Closest contacts (Å) |
| --- | --- | --- | --- |
| NH₃ | −0.65 | −0.67 | N–Tl 2.71, H–I 2.96 |
| H₂O | −0.57 | −0.57 | H–I 2.75, O–Tl 2.77 |
| CO₂ | −0.39 | −0.33 | O–Tl 3.13, C–I 3.63 |
| CO | −0.17 |  | C–Hg 3.34, O–Tl 3.46 |
| H₂O, split | 0.92 |  | H–Hg 1.76, O–Mg 1.92 |

DFT differs from PET-MAD by −0.01, 0.00 and +0.06 eV. The largest in size, 0.06 eV, is taken as PET-MAD's error bar for the molecules that were checked.

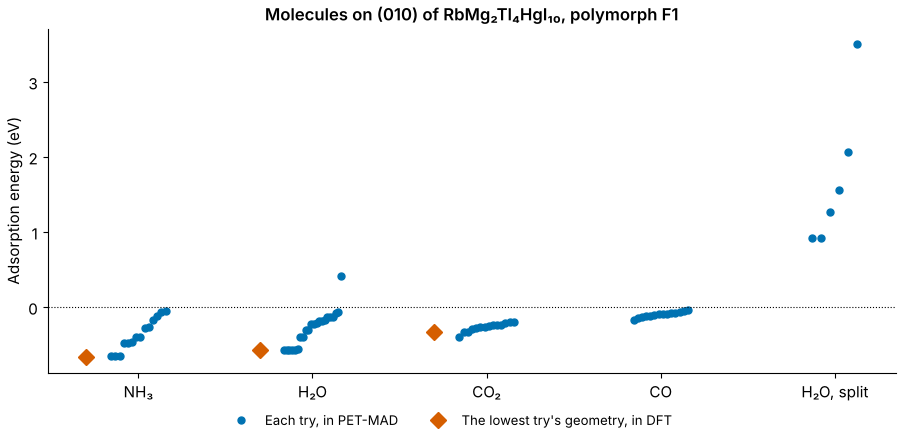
The adsorption energy at the end of each try that counts. Below zero the molecule is bound.

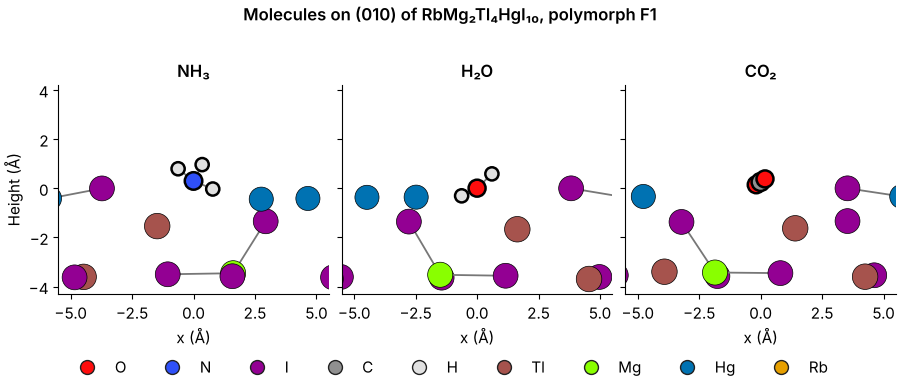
The geometries of the most strongly bound molecules in PET-MAD, seen along y, with a slice of the slab 7.2 Å deep. The molecule's atoms have heavy outlines and are drawn in front, and heights are from the face's outermost atom, which can lie outside the slice.

## Limits

These are static energies at 0 K for one molecule in each cell, with no zero-point energy or entropy. No barrier to splitting was calculated, and a search from random starts can miss the lowest site. Molecules with a spin, such as O₂, were left out, as PET-MAD has none. CO₂ was only started straight, and its lowest try stayed nearly so. Bent and bonded to the face, it might bind far more strongly. Under H₂O, split, an atom of the face moves 1.3 Å. Spin–orbit coupling is left out, though it is strong in Hg and Tl.
